# Inelastic neutron scattering: MgCu2Se3O8, polymorph S2

The nominal charges in MgCu2Se3O8 are Mg +2, Cu +1, Se +4 and O -2.

The phonons here are calculated in the learned interatomic potential that was used for the structure search.

A neutron that creates a phonon loses that phonon's energy, so the scattering at each momentum transfer Q maps the spectrum. For one mode of angular frequency ω and eigenvector e, the strength is |Σ b·exp(−Q·U·Q/2)·(Q·e)/√m|²·(n + 1)·ħ/(2ω). Σ runs over the primitive cell's N atoms, b is the natural element's coherent scattering length in pymatgen's table, U the atom's mean square displacement, m its mass and n the mode's occupation. The dynamical matrix is taken at Q with the atoms' positions in its phases, so e already holds the phase factor through which the atoms interfere. S(Q, E) is the sum of the strengths in an energy bin, averaged over the directions of Q, and divided by N and by the bin's width. Modes under 0.1 THz are left out.

## Polymorph S2

The phonons are the learned potential's, from a supercell of 2968 atoms. In each of 40 shells of Q, 0.25 1/Å thick, 100 vectors were drawn at random. The table gives S(Q, E) in thousandths of fm² per meV and atom, averaged over ranges of Q in 1/Å. Empty rows are skipped. Below the optical modes the scattering comes from few of the vectors, and is the least sure. Warming fills the low modes, but its thermal factor also weakens every one-phonon line, so the warm spectrum can lie under the cold one at high energies.

| Energy (meV) | 20 K, Q 0 to 2 | 20 K, Q 2 to 4 | 20 K, Q 4 to 6 | 20 K, Q 6 to 8 | 20 K, Q 8 to 10 | 300 K, Q 2 to 10 |
| --- | --- | --- | --- | --- | --- | --- |
| 0.0 to 2.6 | 0.7 | 8.7 | 17.9 | 42.2 | 58.4 | 201.6 |
| 2.6 to 5.2 | 2.0 | 19.8 | 57.1 | 92.4 | 155.5 | 291.4 |
| 5.2 to 7.8 | 6.0 | 44.9 | 139.6 | 232.8 | 363.5 | 462.2 |
| 7.8 to 10.5 | 7.1 | 56.2 | 165.7 | 283.1 | 411.0 | 422.2 |
| 10.5 to 13.1 | 6.0 | 41.1 | 120.9 | 219.5 | 310.4 | 275.9 |
| 13.1 to 15.7 | 4.9 | 34.1 | 95.0 | 170.3 | 246.7 | 183.4 |
| 15.7 to 18.3 | 3.4 | 28.2 | 77.3 | 130.3 | 189.8 | 129.2 |
| 18.3 to 20.9 | 3.1 | 27.1 | 74.7 | 130.1 | 184.9 | 115.3 |
| 20.9 to 23.5 | 2.1 | 18.0 | 50.5 | 82.6 | 122.2 | 70.0 |
| 23.5 to 26.1 | 1.3 | 12.0 | 30.1 | 54.0 | 78.0 | 42.4 |
| 26.1 to 28.8 | 0.8 | 7.1 | 18.8 | 31.2 | 47.1 | 23.5 |
| 28.8 to 31.4 | 2.0 | 14.7 | 35.3 | 64.1 | 94.6 | 45.0 |
| 31.4 to 34.0 | 1.7 | 12.0 | 32.2 | 57.7 | 81.2 | 38.1 |
| 34.0 to 36.6 | 1.2 | 9.2 | 23.3 | 39.9 | 59.9 | 26.7 |
| 36.6 to 39.2 | 1.3 | 10.1 | 25.7 | 46.9 | 69.1 | 29.7 |
| 39.2 to 41.8 | 2.1 | 13.3 | 32.7 | 58.2 | 88.4 | 36.1 |
| 41.8 to 44.4 | 1.5 | 9.8 | 25.3 | 44.9 | 64.0 | 26.8 |
| 44.4 to 47.1 | 0.7 | 5.0 | 12.5 | 23.3 | 33.3 | 13.6 |
| 47.1 to 49.7 | 0.5 | 3.6 | 8.4 | 15.3 | 22.7 | 9.3 |
| 49.7 to 52.3 | 0.2 | 1.5 | 3.8 | 6.9 | 9.8 | 3.5 |
| 52.3 to 54.9 | 0.5 | 2.7 | 7.5 | 11.6 | 18.6 | 6.8 |
| 54.9 to 57.5 | 0.5 | 2.8 | 8.0 | 12.8 | 19.9 | 7.6 |
| 57.5 to 60.1 | 0.9 | 5.4 | 14.7 | 24.8 | 38.8 | 14.1 |
| 60.1 to 62.7 | 0.7 | 3.8 | 10.6 | 17.8 | 27.8 | 10.6 |
| 62.7 to 65.4 | 0.5 | 3.5 | 9.1 | 16.2 | 23.6 | 8.8 |
| 65.4 to 68.0 | 0.6 | 3.8 | 9.9 | 15.9 | 25.7 | 9.4 |
| 68.0 to 70.6 | 0.4 | 2.4 | 5.6 | 10.0 | 14.9 | 5.4 |
| 70.6 to 73.2 | 0.5 | 3.4 | 8.3 | 14.7 | 22.3 | 8.2 |
| 73.2 to 75.8 | 0.5 | 2.8 | 7.4 | 12.8 | 21.3 | 7.5 |
| 75.8 to 78.4 | 0.5 | 2.6 | 6.4 | 11.6 | 17.1 | 6.4 |
| 78.4 to 81.0 | 0.0 | 0.2 | 0.3 | 0.8 | 1.1 | 0.4 |
| 88.9 to 91.5 | 0.2 | 2.1 | 4.6 | 8.4 | 13.1 | 5.0 |
| 91.5 to 94.1 | 0.3 | 2.9 | 6.4 | 11.9 | 17.4 | 6.5 |
| 94.1 to 96.7 | 0.3 | 2.2 | 4.8 | 9.1 | 12.8 | 4.8 |
| 96.7 to 99.3 | 0.4 | 3.4 | 7.1 | 13.7 | 18.7 | 7.0 |
| 99.3 to 102.0 | 0.3 | 1.8 | 3.9 | 8.2 | 11.7 | 4.1 |
| 102.0 to 104.6 | 0.4 | 1.8 | 4.3 | 8.3 | 12.5 | 4.4 |
| 104.6 to 107.2 | 0.6 | 3.3 | 7.0 | 13.5 | 19.8 | 7.0 |
| 107.2 to 109.8 | 0.5 | 2.5 | 5.2 | 11.6 | 15.8 | 5.7 |
| 109.8 to 112.4 | 0.3 | 1.9 | 4.3 | 7.9 | 10.6 | 4.1 |
| 112.4 to 115.0 | 0.2 | 0.8 | 1.6 | 3.6 | 4.8 | 1.7 |
| 115.0 to 117.6 | 0.4 | 1.8 | 4.1 | 8.3 | 10.7 | 3.9 |
| 117.6 to 120.3 | 0.1 | 0.5 | 1.2 | 2.1 | 3.2 | 1.1 |

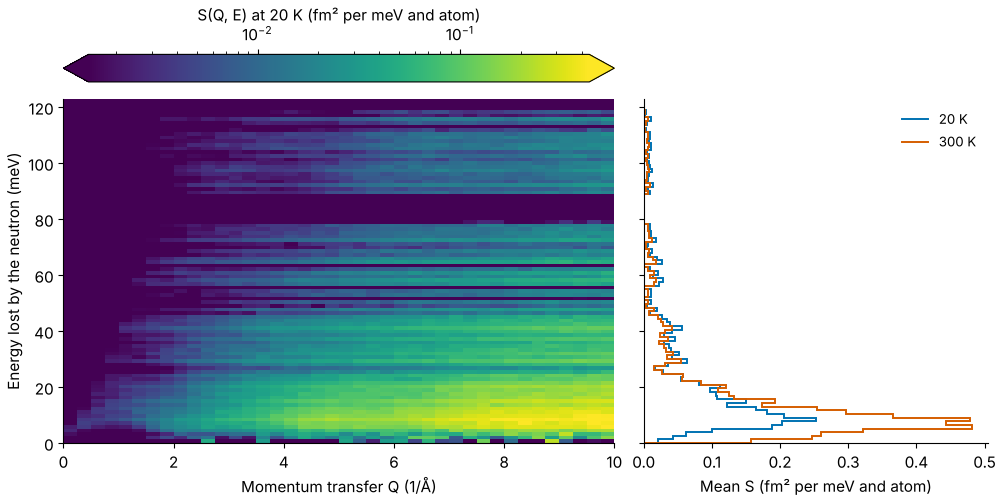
The coherent one-phonon scattering by a powder of S2 at 20 K (left, on a logarithmic scale), and its mean over Q from 2 to 10 1/Å at two temperatures (right). The speckle comes from sampling 100 vectors in each shell of Q.

These are the peaks of the mean spectrum at 20 K. A peak is a bin, 1.31 meV wide, that stands over three combined standard errors above the dip between it and any higher one. The search starts after the first bin that lies wholly above 0.1 THz, and at most the ten highest are listed.

| Energy (meV) | THz | S (fm² per meV and atom) | Standard error of S over ten batches of directions |
| --- | --- | --- | --- |
| 8.5 | 2.05 | 0.2528 | ±0.0042 |
| 15.0 | 3.63 | 0.1502 | ±0.0023 |
| 20.3 | 4.90 | 0.1118 | ±0.0013 |
| 29.4 | 7.11 | 0.0634 | ±0.0008 |
| 32.0 | 7.74 | 0.0514 | ±0.0010 |
| 37.3 | 9.01 | 0.0457 | ±0.0007 |
| 41.2 | 9.96 | 0.0554 | ±0.0010 |
| 58.2 | 14.06 | 0.0279 | ±0.0007 |
| 60.8 | 14.70 | 0.0214 | ±0.0006 |
| 64.7 | 15.64 | 0.0262 | ±0.0008 |

## Limits

As a test, six supercells were drawn from the harmonic phonons' own distribution of displacements, with zero-point motion. This is the rms force that the harmonic constants miss in them, as a share of the whole, at the first of 100, 300 and 600 K where it passes 40%. The test's supercell is smaller than the phonons', and has harmonic constants of its own. A large share need not shift an element's mean frequency much.

| T (K) | All atoms of S2 | O | Mg | Cu | Se |
| --- | --- | --- | --- | --- | --- |
| 600 | 37% | 38% | 42% | 40% | 33% |

The bars cover the sampling alone. Incoherent scattering, absorption, scattering by several phonons and the modes' widths are left out, as is which Q and E an instrument can reach. For Mg in S2 42% of the rms force isn't harmonic at 600 K, so that element's motion is rough from there. No separate long-range electric term is added to the phonons, so the splitting of longitudinal from transverse optical modes is missing at Γ and rough near it.
